# The orderings of BaSrMo3PbO9 on framework F2

The nominal charges in BaSrMo3PbO9 are Ba +2, Sr +2, Mo +4, Pb +2 and O -2. This lists ways in which its elements can be arranged on one framework, each relaxed, atoms and cell together. These energies come from a learned interatomic potential, not from DFT, and are for static structures at zero pressure.

Framework F2 was taken from state S1243. In its cell of 60 atoms, Sr, Ba and Pb share sites, which gives 34650 arrangements. With the shared sites taken as alike it has space group C2/m, and 12 symmetry operations map the cell on itself. 1116 distinct ones were relaxed. A lattice cluster expansion proposed most of them, by importance sampling, but every energy is the potential's own.

The mean cell, in Å and degrees: a 9.670, b 9.952, c 10.040, α 68.9, β 116.4, γ 116.0
Its other atoms, in fractional coordinates:
Mo 0.000 0.391 0.110
Mo 0.834 0.776 0.057
Mo 0.666 0.724 0.443
Mo 0.500 0.109 0.391
Mo 0.833 0.557 0.277
Mo 0.667 0.943 0.223
Mo 0.499 0.890 0.610
Mo 0.334 0.276 0.557
Mo 0.166 0.225 0.943
Mo 0.001 0.610 0.890
Mo 0.333 0.057 0.777
Mo 0.167 0.443 0.723
O 0.917 0.705 0.962
O 0.822 0.410 0.910
O 0.513 0.255 0.756
O 0.916 0.461 0.205
O 0.334 0.168 0.167
O 0.500 0.500 0.501
O 0.582 0.038 0.294
O 0.988 0.244 0.744
O 0.678 0.089 0.591
O 0.582 0.794 0.539
O 0.001 0.500 0.500
O 0.666 0.333 0.332
O 0.751 0.873 0.127
O 0.653 0.578 0.079
O 0.846 0.923 0.423
O 0.252 0.129 0.873
O 0.165 0.333 0.335
O 0.832 0.168 0.167
O 0.416 0.206 0.460
O 0.320 0.910 0.411
O 0.013 0.756 0.257
O 0.415 0.959 0.706
O 0.831 0.666 0.668
O 0.001 0.999 0.000
O 0.083 0.540 0.794
O 0.488 0.743 0.242
O 0.180 0.589 0.090
O 0.083 0.294 0.040
O 0.500 0.000 0.000
O 0.166 0.834 0.835
O 0.251 0.372 0.629
O 0.154 0.077 0.577
O 0.345 0.424 0.925
O 0.751 0.628 0.374
O 0.666 0.833 0.834
O 0.333 0.667 0.666
The shared sites:
1 0.744 0.110 0.898
2 0.590 0.557 0.766
3 0.912 0.943 0.733
4 0.755 0.391 0.601
5 0.579 0.277 0.067
6 0.923 0.223 0.432
7 0.246 0.608 0.399
8 0.088 0.058 0.266
9 0.414 0.442 0.231
10 0.255 0.891 0.100
11 0.080 0.777 0.563
12 0.422 0.724 0.934

Each line gives the elements on the shared sites in that order, the space group before relaxing if it isn't P1, the number of arrangements that symmetry makes the same as this one, the relaxed volume in Å³/atom, and the energy in meV per atom above the lowest state of BaSrMo3PbO9 that the search found. These are the 100 lowest of the 1116, in no order.

Pb Pb Sr Sr Ba Sr Ba Pb Sr Pb Ba Ba, ×12, 12.70, +13.8
Pb Ba Ba Sr Pb Pb Sr Ba Ba Sr Pb Sr, ×12, 12.70, +14.0
Pb Pb Sr Ba Ba Pb Pb Sr Sr Ba Ba Sr, ×12, 12.69, +13.6
Ba Sr Sr Pb Pb Sr Pb Pb Sr Ba Ba Ba, ×12, 12.69, +13.2
Pb Pb Sr Ba Ba Sr Ba Ba Sr Pb Pb Sr, P-1, ×6, 12.70, +11.5
Ba Sr Pb Pb Sr Sr Ba Ba Pb Sr Pb Ba, ×12, 12.70, +13.4
Pb Pb Pb Sr Ba Ba Pb Ba Sr Ba Sr Sr, ×12, 12.70, +13.9
Ba Pb Pb Sr Ba Sr Sr Pb Pb Sr Ba Ba, ×12, 12.69, +12.6
Sr Ba Sr Pb Pb Ba Sr Pb Pb Sr Ba Ba, ×12, 12.70, +13.8
Pb Ba Sr Ba Sr Pb Pb Sr Ba Ba Sr Pb, ×12, 12.70, +13.0
Ba Sr Sr Pb Sr Ba Pb Sr Pb Ba Pb Ba, ×12, 12.71, +14.0
Ba Pb Sr Pb Ba Sr Pb Sr Pb Ba Sr Ba, P-1, ×6, 12.71, +13.4
Ba Sr Ba Pb Pb Sr Ba Pb Sr Pb Ba Sr, ×12, 12.70, +14.1
Ba Pb Sr Pb Ba Sr Ba Sr Ba Pb Sr Pb, ×12, 12.72, +13.5
Sr Ba Ba Ba Pb Pb Sr Sr Ba Pb Sr Pb, ×12, 12.70, +13.8
Pb Sr Sr Ba Ba Pb Pb Sr Ba Ba Sr Pb, ×12, 12.69, +12.9
Pb Pb Pb Ba Ba Sr Ba Sr Sr Pb Ba Sr, ×12, 12.70, +13.5
Sr Pb Pb Sr Ba Ba Ba Sr Sr Pb Pb Ba, ×12, 12.70, +13.5
Sr Pb Sr Ba Ba Pb Pb Pb Ba Sr Ba Sr, ×12, 12.70, +14.0
Sr Pb Pb Ba Ba Ba Pb Sr Sr Ba Sr Pb, ×12, 12.70, +13.4
Sr Pb Sr Sr Ba Sr Ba Ba Pb Pb Pb Ba, P-1, ×6, 12.72, +13.3
Sr Pb Ba Sr Ba Pb Sr Sr Ba Ba Pb Pb, ×12, 12.70, +14.0
Ba Sr Pb Pb Sr Ba Ba Sr Ba Pb Sr Pb, ×12, 12.70, +12.4
Ba Sr Sr Pb Ba Sr Pb Pb Pb Sr Ba Ba, ×12, 12.70, +13.4
Ba Pb Sr Pb Ba Ba Sr Ba Sr Pb Pb Sr, ×12, 12.70, +14.0
Ba Sr Ba Pb Sr Pb Sr Ba Ba Sr Pb Pb, ×12, 12.70, +12.2
Ba Sr Ba Sr Pb Pb Sr Pb Ba Sr Ba Pb, ×12, 12.70, +14.0
Pb Ba Sr Sr Pb Ba Sr Ba Ba Sr Pb Pb, ×12, 12.70, +14.0
Sr Ba Ba Sr Sr Pb Pb Sr Ba Ba Pb Pb, ×12, 12.70, +13.7
Sr Ba Ba Ba Pb Pb Pb Sr Sr Ba Pb Sr, ×12, 12.70, +13.2
Ba Sr Pb Pb Sr Ba Pb Sr Pb Sr Ba Ba, ×12, 12.70, +13.3
Ba Pb Sr Pb Ba Sr Sr Pb Pb Sr Ba Ba, ×12, 12.70, +13.5
Ba Ba Sr Pb Pb Sr Ba Sr Ba Sr Pb Pb, ×12, 12.70, +13.9
Pb Sr Ba Ba Sr Pb Pb Sr Ba Ba Sr Pb, P-1, ×3, 12.69, +10.7
Pb Ba Sr Ba Pb Sr Sr Ba Pb Pb Sr Ba, ×12, 12.71, +14.1
Sr Pb Sr Sr Ba Sr Ba Pb Pb Pb Ba Ba, ×12, 12.70, +13.7
Ba Sr Ba Pb Sr Pb Pb Ba Ba Sr Sr Pb, ×12, 12.69, +13.8
Ba Ba Pb Pb Pb Ba Ba Sr Pb Sr Sr Sr, ×12, 12.71, +14.0
Sr Pb Pb Sr Sr Ba Ba Sr Pb Pb Ba Ba, ×12, 12.70, +13.6
Ba Pb Sr Pb Ba Sr Sr Ba Pb Sr Pb Ba, ×12, 12.70, +12.7
Ba Sr Pb Pb Ba Ba Ba Sr Sr Pb Sr Pb, ×12, 12.70, +13.8
Sr Pb Pb Sr Ba Ba Sr Pb Pb Ba Ba Sr, ×12, 12.69, +12.9
Ba Sr Ba Pb Pb Pb Pb Ba Sr Ba Sr Sr, ×12, 12.70, +13.8
Ba Sr Ba Pb Sr Pb Sr Pb Ba Sr Ba Pb, ×12, 12.70, +13.7
Pb Pb Sr Ba Ba Sr Pb Pb Ba Sr Ba Sr, ×12, 12.69, +12.6
Ba Ba Ba Sr Pb Pb Sr Ba Pb Sr Pb Sr, ×12, 12.71, +13.4
Pb Sr Pb Ba Sr Ba Ba Sr Ba Pb Sr Pb, P-1, ×6, 12.70, +12.2
Sr Sr Pb Ba Pb Ba Sr Pb Ba Sr Ba Pb, ×12, 12.69, +13.2
Sr Ba Ba Ba Pb Pb Pb Pb Sr Sr Ba Sr, ×12, 12.71, +13.9
Ba Ba Sr Pb Pb Sr Pb Ba Ba Sr Pb Sr, ×12, 12.70, +13.4
Sr Ba Ba Pb Sr Pb Sr Ba Ba Sr Pb Pb, ×12, 12.70, +12.9
Pb Sr Sr Ba Sr Pb Ba Ba Ba Pb Sr Pb, ×12, 12.70, +13.6
Sr Sr Pb Sr Pb Ba Sr Pb Ba Ba Ba Pb, ×12, 12.70, +13.1
Ba Sr Pb Pb Sr Ba Sr Sr Pb Pb Ba Ba, ×12, 12.69, +12.9
Ba Pb Ba Sr Ba Pb Sr Pb Pb Sr Sr Ba, ×12, 12.71, +13.9
Ba Pb Ba Sr Ba Pb Sr Ba Pb Sr Pb Sr, ×12, 12.70, +13.3
Pb Sr Sr Sr Ba Sr Pb Pb Pb Ba Ba Ba, ×12, 12.70, +13.9
Pb Ba Sr Sr Pb Sr Ba Ba Sr Pb Pb Ba, ×12, 12.70, +13.8
Ba Pb Pb Sr Ba Sr Sr Ba Pb Sr Pb Ba, ×12, 12.70, +13.9
Ba Ba Sr Pb Pb Sr Ba Sr Pb Pb Sr Ba, ×12, 12.71, +13.2
Ba Sr Ba Pb Sr Pb Sr Ba Pb Pb Sr Ba, ×12, 12.70, +13.6
Pb Pb Ba Ba Sr Pb Pb Sr Ba Ba Sr Sr, ×12, 12.70, +13.8
Sr Pb Ba Sr Ba Pb Ba Ba Sr Pb Pb Sr, ×12, 12.70, +13.3
Ba Pb Sr Pb Ba Sr Ba Sr Pb Pb Sr Ba, ×12, 12.71, +13.2
Sr Pb Ba Pb Ba Pb Pb Sr Ba Ba Sr Sr, ×12, 12.71, +13.5
Pb Sr Ba Ba Sr Pb Sr Ba Ba Pb Pb Sr, ×12, 12.71, +14.1
Pb Pb Sr Ba Sr Sr Ba Ba Ba Sr Pb Pb, ×12, 12.70, +14.0
Sr Ba Ba Sr Pb Pb Ba Ba Sr Pb Pb Sr, ×12, 12.70, +12.4
Pb Ba Sr Ba Pb Sr Pb Ba Sr Ba Pb Sr, ×6, 12.70, +12.8
Pb Pb Pb Ba Ba Ba Ba Sr Sr Pb Sr Sr, ×12, 12.70, +12.8
Pb Pb Sr Sr Ba Sr Ba Ba Ba Pb Pb Sr, ×12, 12.70, +13.3
Pb Sr Pb Ba Sr Ba Sr Ba Ba Sr Pb Pb, ×12, 12.71, +13.3
Ba Sr Pb Pb Sr Ba Ba Sr Pb Pb Sr Ba, P-1, ×3, 12.69, +10.7
Sr Ba Ba Sr Pb Sr Pb Pb Ba Ba Sr Pb, ×12, 12.70, +13.9
Sr Sr Ba Sr Sr Pb Ba Pb Pb Pb Ba Ba, ×12, 12.72, +13.6
Ba Sr Sr Pb Ba Sr Ba Pb Pb Pb Sr Ba, ×12, 12.70, +13.5
Pb Pb Sr Ba Sr Sr Ba Ba Sr Pb Pb Ba, ×12, 12.70, +12.8
Pb Pb Ba Ba Ba Pb Sr Ba Sr Sr Pb Sr, P-1, ×6, 12.71, +13.3
Sr Pb Ba Pb Ba Pb Sr Pb Ba Sr Ba Sr, ×12, 12.71, +13.8
Ba Ba Pb Sr Pb Ba Sr Sr Pb Pb Sr Ba, ×12, 12.70, +13.6
Sr Ba Ba Ba Pb Pb Sr Pb Sr Sr Ba Pb, ×12, 12.70, +14.0
Sr Ba Ba Sr Pb Pb Pb Pb Ba Sr Ba Sr, ×12, 12.70, +13.8
Ba Pb Sr Pb Sr Sr Ba Sr Ba Pb Ba Pb, ×12, 12.72, +13.8
Ba Ba Pb Pb Sr Ba Pb Sr Sr Ba Sr Pb, ×12, 12.70, +12.8
Ba Ba Sr Pb Pb Sr Pb Ba Sr Ba Pb Sr, ×12, 12.69, +12.2
Sr Pb Pb Sr Ba Ba Ba Pb Sr Sr Ba Pb, ×12, 12.70, +13.6
Ba Sr Ba Pb Sr Sr Pb Sr Ba Ba Pb Pb, ×12, 12.70, +13.5
Ba Sr Sr Pb Pb Ba Pb Pb Sr Ba Ba Sr, ×12, 12.70, +13.1
Ba Sr Sr Pb Pb Ba Ba Sr Pb Pb Sr Ba, ×12, 12.70, +13.6
Sr Ba Sr Sr Pb Pb Sr Ba Ba Ba Pb Pb, ×12, 12.69, +13.0
Sr Ba Ba Ba Pb Pb Pb Sr Sr Ba Sr Pb, ×12, 12.70, +13.7
Ba Sr Pb Pb Sr Ba Ba Ba Pb Pb Sr Sr, ×12, 12.69, +12.9
Sr Ba Ba Ba Pb Pb Sr Ba Pb Sr Pb Sr, ×12, 12.71, +13.4
Pb Pb Ba Sr Ba Pb Pb Sr Sr Ba Ba Sr, ×12, 12.69, +14.1
Pb Pb Ba Ba Sr Sr Pb Sr Ba Ba Sr Pb, ×12, 12.70, +14.0
Ba Sr Sr Pb Sr Pb Ba Pb Pb Sr Ba Ba, ×12, 12.71, +13.9
Pb Pb Sr Ba Ba Sr Ba Sr Sr Pb Ba Pb, ×12, 12.71, +13.7
Pb Ba Pb Sr Pb Ba Ba Sr Ba Sr Sr Pb, ×12, 12.72, +13.9
Pb Sr Ba Ba Sr Sr Ba Pb Sr Pb Ba Pb, ×12, 12.72, +13.9
Pb Ba Ba Ba Pb Sr Sr Pb Pb Sr Ba Sr, ×12, 12.72, +13.9

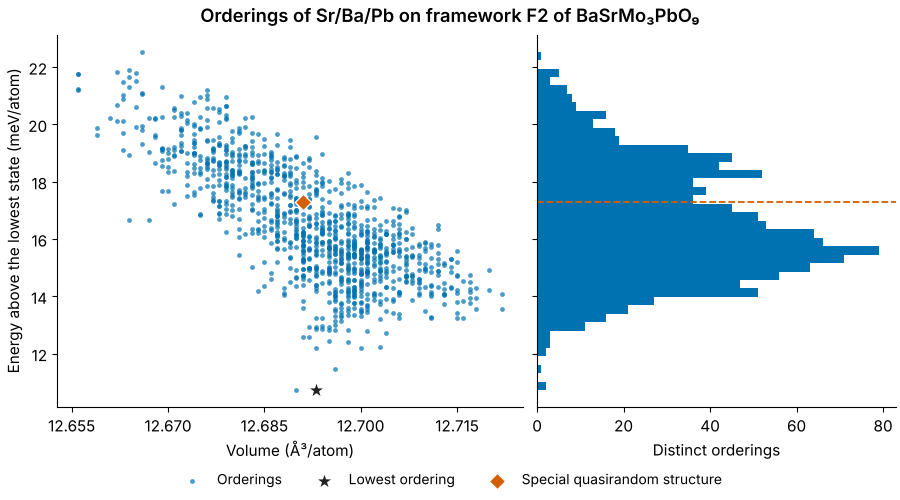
A sample of 1,116 orderings of Sr/Ba/Pb in the 60-atom cell of framework F2, weighted towards low energies, lies from +10.7 to +22.5 meV/atom once relaxed. The special quasirandom structure lies at +17.3.
